# Thermal expansion and heat capacity: Na2Cu4TeCl8, polymorph S777

The nominal charges in Na2Cu4TeCl8 are Na +1, Cu +2, Te -2 and Cl -1.

The phonons here are calculated in the learned interatomic potential that was used for the structure search.

A harmonic crystal doesn't expand. A real one does because its frequencies change with strain, so that straining it can lower the phonons' free energy at the cost of some elastic energy. Two routes are taken. The first expands to first order about the static structure, which gives every direction. The second finds the least of the free energy over several volumes, which also gives the bulk modulus against temperature, but it keeps the static shape of the cell at each volume. Neither includes the change of frequency that the phonons' own amplitudes bring.

## Polymorph S777

The structure (P1, 15 atoms) was taken from DFT and relaxed again in the learned potential, since phonons need a structure at rest in the forces that are used. Its volume went from 21.669 to 21.870 Å³ per atom, a change of 0.9%, and the furthest that an atom moved within the cell was 0.085 Å. The conventional cell is then a = 3.707, b = 9.074 and c = 9.944 Å, with α = 93.3°, β = 100.4° and γ = 92.1°.

The force constants come from moving each of the 15 atoms of the primitive cell by ±0.02 Å along three axes, in a supercell of 1500 atoms. On a mesh of 20×8×8 wave vectors, which avoids Γ, the frequencies reach 9.05 THz and average 4.55 THz. The lowest is 0.17 THz, so none is imaginary.

The mesh's modes are spread as follows, per atom of the crystal. Each mode is divided among the elements by their shares of its kinetic energy.

| Frequency (THz) | All | Na | Cl | Cu | Te |
| --- | --- | --- | --- | --- | --- |
| 0.00 to 0.30 | 0.0009 | 0.0001 | 0.0004 | 0.0003 | 0.0002 |
| 0.30 to 0.60 | 0.0084 | 0.0005 | 0.0032 | 0.0032 | 0.0015 |
| 0.60 to 0.90 | 0.0339 | 0.0021 | 0.0115 | 0.0133 | 0.0069 |
| 0.90 to 1.21 | 0.0935 | 0.0056 | 0.0341 | 0.0360 | 0.0178 |
| 1.21 to 1.51 | 0.1635 | 0.0101 | 0.0527 | 0.0709 | 0.0299 |
| 1.51 to 1.81 | 0.1554 | 0.0082 | 0.0499 | 0.0782 | 0.0191 |
| 1.81 to 2.11 | 0.1731 | 0.0140 | 0.0588 | 0.0860 | 0.0143 |
| 2.11 to 2.41 | 0.1401 | 0.0169 | 0.0574 | 0.0561 | 0.0097 |
| 2.41 to 2.71 | 0.1335 | 0.0230 | 0.0459 | 0.0545 | 0.0101 |
| 2.71 to 3.02 | 0.0980 | 0.0159 | 0.0425 | 0.0332 | 0.0064 |
| 3.02 to 3.32 | 0.1114 | 0.0268 | 0.0541 | 0.0272 | 0.0033 |
| 3.32 to 3.62 | 0.1193 | 0.0326 | 0.0608 | 0.0230 | 0.0028 |
| 3.62 to 3.92 | 0.1044 | 0.0122 | 0.0711 | 0.0187 | 0.0024 |
| 3.92 to 4.22 | 0.0948 | 0.0108 | 0.0628 | 0.0190 | 0.0022 |
| 4.22 to 4.52 | 0.0861 | 0.0067 | 0.0513 | 0.0244 | 0.0036 |
| 4.52 to 4.82 | 0.1612 | 0.0088 | 0.0791 | 0.0487 | 0.0246 |
| 4.82 to 5.13 | 0.1318 | 0.0098 | 0.0740 | 0.0289 | 0.0190 |
| 5.13 to 5.43 | 0.0918 | 0.0063 | 0.0604 | 0.0158 | 0.0093 |
| 5.43 to 5.73 | 0.1235 | 0.0296 | 0.0770 | 0.0108 | 0.0062 |
| 5.73 to 6.03 | 0.0703 | 0.0218 | 0.0403 | 0.0053 | 0.0030 |
| 6.03 to 6.33 | 0.0272 | 0.0058 | 0.0189 | 0.0022 | 0.0003 |
| 6.33 to 6.63 | 0.0777 | 0.0193 | 0.0447 | 0.0132 | 0.0005 |
| 6.63 to 6.94 | 0.1100 | 0.0328 | 0.0643 | 0.0122 | 0.0007 |
| 6.94 to 7.24 | 0.1200 | 0.0251 | 0.0766 | 0.0172 | 0.0012 |
| 7.24 to 7.54 | 0.1033 | 0.0158 | 0.0693 | 0.0176 | 0.0006 |
| 7.54 to 7.84 | 0.1349 | 0.0173 | 0.0918 | 0.0239 | 0.0019 |
| 7.84 to 8.14 | 0.1142 | 0.0184 | 0.0802 | 0.0143 | 0.0012 |
| 8.14 to 8.44 | 0.0864 | 0.0032 | 0.0694 | 0.0128 | 0.0009 |
| 8.44 to 8.75 | 0.0646 | 0.0002 | 0.0534 | 0.0107 | 0.0003 |
| 8.75 to 9.05 | 0.0667 | 0.0003 | 0.0440 | 0.0224 | 0.0001 |

### Heat capacity and entropy

With x = hν/kT, a mode adds k·x²eˣ/(eˣ − 1)² to the heat capacity, k[x/(eˣ − 1) − ln(1 − e⁻ˣ)] to the entropy, and hν/2 + kT ln(1 − e⁻ˣ) to the free energy. These are averaged over the mesh, and given per atom. The mean square frequency is 26.34 THz², which corresponds to a Debye temperature of (h/k)·√(5⟨ν²⟩/3) = 318 K.

| T (K) | Free energy (meV) | Energy (meV) | Entropy (k) | Cv (k) | Cv (J/(g K)) |
| --- | --- | --- | --- | --- | --- |
| 0 | 28.22 | 28.22 | 0.0000 | 0.0000 | 0.0000 |
| 30 | 28.00 | 28.74 | 0.2851 | 0.5716 | 0.1002 |
| 40 | 27.67 | 29.35 | 0.4873 | 0.8441 | 0.1480 |
| 50 | 27.15 | 30.19 | 0.7033 | 1.0982 | 0.1925 |
| 75 | 25.04 | 33.16 | 1.2551 | 1.6344 | 0.2865 |
| 100 | 21.77 | 37.12 | 1.7814 | 2.0188 | 0.3539 |
| 125 | 17.40 | 41.77 | 2.2618 | 2.2799 | 0.3997 |
| 150 | 12.06 | 46.88 | 2.6941 | 2.4568 | 0.4307 |
| 200 | −1.20 | 57.97 | 3.4330 | 2.6660 | 0.4674 |
| 250 | −17.34 | 69.72 | 4.0410 | 2.7766 | 0.4868 |
| 300 | −35.88 | 81.83 | 4.5534 | 2.8410 | 0.4981 |
| 350 | −56.48 | 94.16 | 4.9946 | 2.8814 | 0.5052 |
| 400 | −78.85 | 106.64 | 5.3812 | 2.9083 | 0.5099 |
| 450 | −102.79 | 119.21 | 5.7249 | 2.9270 | 0.5132 |
| 500 | −128.13 | 131.86 | 6.0340 | 2.9406 | 0.5155 |
| 600 | −182.51 | 157.28 | 6.5719 | 2.9585 | 0.5187 |
| 700 | −241.16 | 182.82 | 7.0288 | 2.9694 | 0.5206 |
| 800 | −303.48 | 208.45 | 7.4258 | 2.9765 | 0.5218 |
| 900 | −369.01 | 234.12 | 7.7767 | 2.9814 | 0.5227 |
| 1000 | −437.40 | 259.82 | 8.0910 | 2.9849 | 0.5233 |

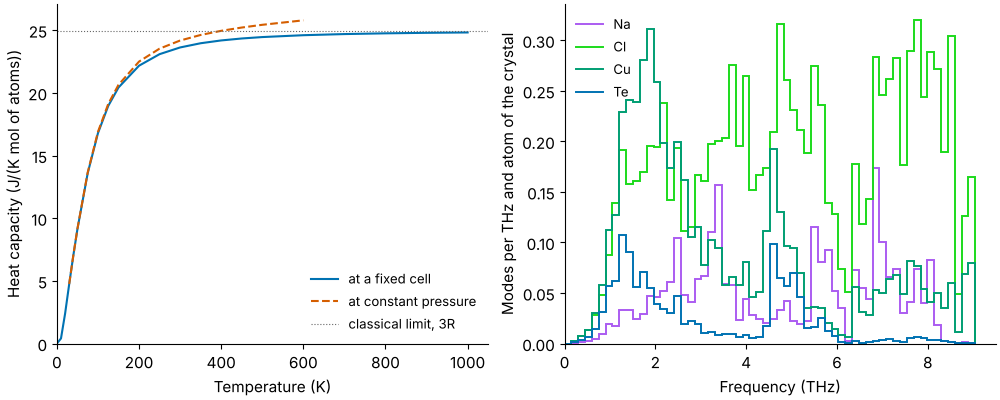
The lattice's heat capacity in S777 (left), and the density of the phonons from which it comes, divided among the elements by their shares of each mode's kinetic energy (right). The curve at constant pressure ends before the strain from warming passes 1.7% in the mean or 3% in one direction.

### Stiffness

The cell was strained by ±0.6% in each of the six Voigt directions, with shears as engineering strains, and its atoms were relaxed each time. x, y and z are the Cartesian axes in which the conventional cell's unit vectors are a = (1.000, 0.000, 0.000), b = (−0.037, 0.999, 0.000), c = (−0.181, −0.064, 0.981). Stresses are in GPa, and positive in tension.

| Strain | xx | yy | zz | yz | xz | xy | Energy (meV/atom) | Largest shift (Å) |
| --- | --- | --- | --- | --- | --- | --- | --- | --- |
| +xx | 0.296 | 0.102 | 0.137 | −0.038 | −0.010 | 0.010 | 0.122 | 0.014 |
| −xx | −0.305 | −0.105 | −0.142 | 0.037 | 0.010 | −0.010 | 0.125 | 0.014 |
| +yy | 0.101 | 0.269 | 0.169 | −0.037 | −0.003 | 0.005 | 0.111 | 0.014 |
| −yy | −0.106 | −0.279 | −0.177 | 0.034 | 0.002 | −0.004 | 0.114 | 0.014 |
| +zz | 0.136 | 0.169 | 0.285 | −0.063 | −0.005 | 0.006 | 0.117 | 0.013 |
| −zz | −0.144 | −0.177 | −0.296 | 0.061 | 0.004 | −0.005 | 0.121 | 0.013 |
| +yz | −0.038 | −0.036 | −0.063 | 0.109 | 0.010 | −0.006 | 0.045 | 0.008 |
| −yz | 0.036 | 0.034 | 0.061 | −0.112 | −0.010 | 0.006 | 0.046 | 0.008 |
| +xz | −0.010 | −0.003 | −0.005 | 0.010 | 0.066 | −0.026 | 0.027 | 0.016 |
| −xz | 0.010 | 0.003 | 0.004 | −0.011 | −0.066 | 0.026 | 0.027 | 0.016 |
| +xy | 0.009 | 0.004 | 0.004 | −0.006 | −0.027 | 0.053 | 0.022 | 0.010 |
| −xy | −0.010 | −0.005 | −0.006 | 0.005 | 0.026 | −0.053 | 0.022 | 0.010 |

Each column of the stiffness is the difference between two such stresses over 0.012. So C₁₁ = (0.296 − (−0.305))/0.012 = 50.1 GPa. Making the matrix symmetric and giving it the relaxed structure's symmetry changes no entry by more than 0.1 GPa.

| C (GPa) | xx | yy | zz | yz | xz | xy |
| --- | --- | --- | --- | --- | --- | --- |
| xx | 50.1 | 17.2 | 23.3 | −6.2 | −1.7 | 1.6 |
| yy | 17.2 | 45.6 | 28.9 | −5.9 | −0.5 | 0.7 |
| zz | 23.3 | 28.9 | 48.4 | −10.3 | −0.8 | 0.9 |
| yz | −6.2 | −5.9 | −10.3 | 18.4 | 1.7 | −0.9 |
| xz | −1.7 | −0.5 | −0.8 | 1.7 | 11.0 | −4.4 |
| xy | 1.6 | 0.7 | 0.9 | −0.9 | −4.4 | 8.8 |

Its least eigenvalue is 5.3 GPa, so it resists every strain. Its inverse is the compliance S, and one over the sum of S's upper left nine entries is the static bulk modulus under even pressure, 28.2 GPa.

### Grüneisen parameters

The force constants were calculated again in each of the twelve strained cells. A mode with eigenvector e and angular frequency ω then has γᵢ = −⟨e|∂D/∂εᵢ|e⟩/(2ω²) = −∂ln ω/∂εᵢ, where D is the dynamical matrix, and its volume parameter is the mean of γ along x, y and z. The optical modes at Γ are these. Modes within 0.005 THz share their mean. No separate long-range electric term is added to the phonons, so the splitting of longitudinal from transverse optical modes is missing at Γ and rough near it.

| Mode | THz | Mostly | γ xx | γ yy | γ zz | γ volume |
| --- | --- | --- | --- | --- | --- | --- |
| 4 | 1.11 | Cu 60% | −0.60 | −1.06 | −2.13 | −1.26 |
| 5 | 1.25 | Cu 73% | −0.80 | −0.40 | −0.47 | −0.56 |
| 6 | 1.43 | Cl 42% | 0.28 | −0.38 | 0.67 | 0.19 |
| 7 | 1.45 | Cu 35% | −0.64 | −0.37 | 1.14 | 0.04 |
| 8 | 1.63 | Cl 42% | 0.34 | 0.30 | 0.56 | 0.40 |
| 9 | 1.81 | Cl 55% | −0.42 | 1.56 | −1.30 | −0.05 |
| 10 | 1.88 | Cu 67% | 0.36 | 1.88 | −0.09 | 0.72 |
| 11 | 2.09 | Cu 41% | 0.40 | 1.47 | 0.89 | 0.92 |
| 12 | 2.26 | Cl 57% | 0.36 | 1.55 | 1.52 | 1.14 |
| 13 | 2.42 | Cl 46% | 0.67 | 1.57 | 1.84 | 1.36 |
| 14 | 2.46 | Cu 35% | 0.16 | 0.89 | 0.07 | 0.37 |
| 15 | 2.63 | Cl 53% | 0.74 | 1.03 | 1.28 | 1.01 |
| 16 | 2.99 | Cl 71% | 0.93 | 1.17 | 1.71 | 1.27 |
| 17 | 3.06 | Cl 56% | 0.19 | 1.26 | 1.55 | 1.00 |
| 18 | 3.29 | Cu 42% | 1.21 | 2.92 | 1.63 | 1.92 |
| 19 | 3.47 | Cl 42% | 1.22 | 3.54 | 2.37 | 2.38 |
| 20 | 3.65 | Cl 58% | 1.29 | 2.34 | 1.76 | 1.80 |
| 21 | 3.75 | Cl 78% | 0.21 | 1.10 | 1.01 | 0.78 |
| 22 | 3.97 | Cl 65% | 1.03 | 1.20 | 1.87 | 1.37 |
| 23 | 4.04 | Cl 65% | 0.48 | 0.98 | 1.76 | 1.07 |
| 24 | 4.37 | Cl 56% | 2.11 | 1.68 | 2.17 | 1.99 |
| 25 | 4.54 | Cu 60% | 0.00 | 1.26 | 1.30 | 0.85 |
| 26 | 4.67 | Cl 73% | 1.22 | 1.78 | 1.27 | 1.42 |
| 27 | 4.92 | Cl 68% | 0.74 | 1.54 | 2.37 | 1.55 |
| 28 | 5.04 | Cl 62% | 0.80 | 2.18 | 2.51 | 1.83 |
| 29 | 5.12 | Cl 43% | 0.55 | 1.15 | 1.17 | 0.96 |
| 30 | 5.46 | Na 83% | 2.04 | 2.11 | 2.83 | 2.32 |
| 31 | 5.52 | Cl 80% | 1.35 | 1.60 | 2.22 | 1.72 |
| 32 | 5.92 | Cl 83% | 0.34 | 0.97 | 1.50 | 0.94 |
| 33 | 6.43 | Cl 56% | 1.09 | 0.89 | 1.45 | 1.15 |
| 34 | 6.78 | Cl 50% | 2.19 | 1.73 | 2.54 | 2.15 |
| 35 | 6.88 | Cl 47% | 1.25 | 0.93 | 1.30 | 1.16 |
| 36 | 7.17 | Cl 77% | 0.66 | 0.62 | 1.60 | 0.96 |
| 37 | 7.36 | Cl 63% | 1.19 | 0.86 | 1.63 | 1.23 |
| 38 | 7.47 | Cl 61% | 1.23 | 1.00 | 1.05 | 1.09 |
| 39 | 7.61 | Cl 61% | 1.37 | 1.06 | 1.53 | 1.32 |
| 40 | 7.72 | Cl 69% | 1.00 | 0.89 | 1.57 | 1.15 |
| 41 | 7.82 | Cl 77% | 1.03 | 0.89 | 0.95 | 0.96 |
| 42 | 8.07 | Cl 73% | 1.01 | 0.95 | 1.49 | 1.15 |
| 43 | 8.19 | Cl 71% | 0.91 | 1.07 | 1.54 | 1.17 |
| 44 | 8.61 | Cl 88% | 0.65 | 0.81 | 1.15 | 0.87 |
| 45 | 8.86 | Cl 64% | 0.84 | 0.96 | 0.20 | 0.66 |

Over the whole mesh, with the branches numbered by frequency at each wave vector:

| Branch | Range (THz) | Mean γ | Its standard deviation | Heat capacity at 300 K (k) | Mostly |
| --- | --- | --- | --- | --- | --- |
| 1 | 0.17 to 1.18 | −0.84 | 1.29 | 0.998 | Cl 39% |
| 2 | 0.22 to 1.41 | −0.24 | 0.89 | 0.997 | Cu 36% |
| 3 | 0.33 to 1.52 | −0.18 | 0.69 | 0.997 | Cu 40% |
| 4 | 1.00 to 1.60 | −0.01 | 0.42 | 0.996 | Cu 51% |
| 5 | 1.09 to 1.73 | 0.02 | 0.39 | 0.995 | Cu 53% |
| 6 | 1.25 to 1.89 | 0.23 | 0.34 | 0.994 | Cu 52% |
| 7 | 1.35 to 1.98 | 0.43 | 0.34 | 0.993 | Cu 49% |
| 8 | 1.56 to 2.10 | 0.65 | 0.26 | 0.992 | Cu 48% |
| 9 | 1.71 to 2.17 | 0.71 | 0.34 | 0.992 | Cu 46% |
| 10 | 1.83 to 2.38 | 0.69 | 0.35 | 0.991 | Cu 46% |
| 11 | 1.97 to 2.44 | 1.01 | 0.31 | 0.989 | Cu 47% |
| 12 | 2.17 to 2.57 | 1.06 | 0.31 | 0.988 | Cl 39% |
| 13 | 2.35 to 2.72 | 0.83 | 0.22 | 0.986 | Cu 40% |
| 14 | 2.43 to 3.05 | 0.86 | 0.23 | 0.984 | Cl 41% |
| 15 | 2.63 to 3.22 | 0.84 | 0.24 | 0.982 | Cl 45% |
| 16 | 2.87 to 3.37 | 1.28 | 0.33 | 0.979 | Cl 50% |
| 17 | 3.02 to 3.51 | 1.56 | 0.47 | 0.977 | Cl 46% |
| 18 | 3.10 to 3.72 | 1.43 | 0.41 | 0.975 | Cl 57% |
| 19 | 3.36 to 3.83 | 1.45 | 0.52 | 0.973 | Cl 57% |
| 20 | 3.49 to 4.08 | 1.52 | 0.33 | 0.970 | Cl 67% |
| 21 | 3.71 to 4.32 | 1.26 | 0.17 | 0.966 | Cl 72% |
| 22 | 3.92 to 4.65 | 1.43 | 0.13 | 0.962 | Cl 63% |
| 23 | 4.01 to 4.79 | 1.33 | 0.18 | 0.959 | Cl 55% |
| 24 | 4.35 to 4.84 | 1.35 | 0.23 | 0.956 | Cl 50% |
| 25 | 4.54 to 4.96 | 1.21 | 0.21 | 0.954 | Cu 38% |
| 26 | 4.66 to 5.12 | 1.48 | 0.16 | 0.951 | Cl 62% |
| 27 | 4.82 to 5.26 | 1.38 | 0.16 | 0.948 | Cl 63% |
| 28 | 4.98 to 5.46 | 1.32 | 0.20 | 0.944 | Cl 62% |
| 29 | 5.13 to 5.57 | 1.46 | 0.13 | 0.940 | Cl 70% |
| 30 | 5.38 to 5.75 | 1.34 | 0.41 | 0.936 | Cl 67% |
| 31 | 5.47 to 6.13 | 1.91 | 0.17 | 0.931 | Na 56% |
| 32 | 5.76 to 6.41 | 1.24 | 0.18 | 0.926 | Cl 81% |
| 33 | 6.38 to 6.63 | 1.33 | 0.12 | 0.915 | Cl 54% |
| 34 | 6.67 to 6.87 | 1.34 | 0.19 | 0.908 | Cl 63% |
| 35 | 6.83 to 7.02 | 1.60 | 0.26 | 0.904 | Cl 52% |
| 36 | 6.99 to 7.23 | 1.17 | 0.29 | 0.899 | Cl 67% |
| 37 | 7.13 to 7.42 | 1.44 | 0.29 | 0.895 | Cl 64% |
| 38 | 7.25 to 7.51 | 1.09 | 0.14 | 0.891 | Cl 69% |
| 39 | 7.56 to 7.73 | 1.18 | 0.24 | 0.884 | Cl 70% |
| 40 | 7.66 to 7.93 | 1.24 | 0.17 | 0.880 | Cl 68% |
| 41 | 7.75 to 8.06 | 1.19 | 0.25 | 0.877 | Cl 70% |
| 42 | 8.06 to 8.29 | 1.24 | 0.17 | 0.870 | Cl 70% |
| 43 | 8.19 to 8.39 | 0.93 | 0.21 | 0.865 | Cl 82% |
| 44 | 8.43 to 8.61 | 1.14 | 0.28 | 0.858 | Cl 83% |
| 45 | 8.81 to 9.05 | 0.67 | 0.02 | 0.846 | Cl 66% |

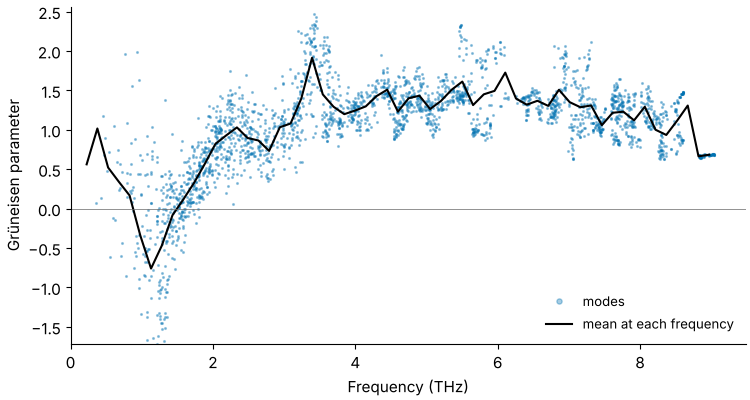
The volume Grüneisen parameters of 2,500 modes of S777 picked at random from the mesh, of which 15 lie outside the plot. A positive one softens as the crystal swells. Modes with a negative one hold 7.2% of the heat capacity at 300 K.

### Expansion to first order

Warming at a fixed cell builds up a thermal pressure, positive in compression, whose slope with temperature is Σ c·γᵢ/V over the modes, where c is a mode's heat capacity. Letting the cell yield turns that into α = S·Σ c·γ/V. At 300 K, Cv = 2.8410 k per atom and V = 21.870 Å³ per atom, so Cv/V = 1.7936 MPa/K.

| Direction | γ, weighted by heat capacity | Thermal pressure's slope (MPa/K) | α (10⁻⁶/K) |
| --- | --- | --- | --- |
| xx | 0.775 | 1.390 | 9.81 |
| yy | 1.104 | 1.980 | 25.92 |
| zz | 1.124 | 2.016 | 30.70 |
| yz | 0.139 | 0.249 | 43.35 |
| xz | −0.061 | −0.110 | −16.83 |
| xy | −0.007 | −0.013 | −12.31 |

The first three add up to a volume coefficient of 66.4×10⁻⁶/K, and the shears are engineering strains. The tensor's principal values are 5.8, 8.0, 52.6×10⁻⁶/K. Zero-point motion alone swells the static cell by 0.79% in volume. The heat capacity at constant pressure adds T·V·α·C·α, which is 0.0664 k per atom at 300 K.

| T (K) | γ = αBV/Cv | α along a (10⁻⁶/K) | along b | along c | α volume | Volume over the static one (%) | Cp (J/(K mol of atoms)) |
| --- | --- | --- | --- | --- | --- | --- | --- |
| 30 | 0.727 | −2.09 | 6.74 | 4.75 | 9.28 | 0.802 | 4.757 |
| 40 | 0.849 | −1.46 | 10.12 | 7.38 | 16.01 | 0.815 | 7.029 |
| 50 | 0.922 | −0.44 | 12.98 | 10.06 | 22.63 | 0.834 | 9.151 |
| 75 | 1.002 | 2.35 | 17.99 | 16.13 | 36.61 | 0.909 | 13.645 |
| 100 | 1.027 | 4.62 | 20.95 | 20.61 | 46.37 | 1.014 | 16.889 |
| 125 | 1.037 | 6.23 | 22.77 | 23.65 | 52.85 | 1.138 | 19.114 |
| 150 | 1.041 | 7.34 | 23.94 | 25.70 | 57.18 | 1.276 | 20.642 |
| 200 | 1.044 | 8.68 | 25.27 | 28.11 | 62.24 | 1.576 | 22.495 |
| 250 | 1.046 | 9.39 | 25.95 | 29.38 | 64.90 | 1.895 | 23.528 |
| 300 | 1.046 | 9.80 | 26.34 | 30.12 | 66.43 | 2.223 | 24.173 |
| 350 | 1.046 | 10.06 | 26.59 | 30.58 | 67.40 | 2.558 | 24.618 |
| 400 | 1.046 | 10.24 | 26.75 | 30.88 | 68.03 | 2.897 | 24.948 |
| 450 | 1.047 | 10.36 | 26.86 | 31.10 | 68.48 | 3.238 | 25.210 |
| 500 | 1.047 | 10.45 | 26.94 | 31.25 | 68.80 | 3.582 | 25.428 |
| 600 | 1.047 | 10.57 | 27.05 | 31.45 | 69.22 | 4.272 | 25.785 |

Under 30 K the mesh is too coarse for the few modes that count. By 700 K the strain from warming has passed 1.7% in the mean or 3% in one direction, and a theory of first order gives no value.

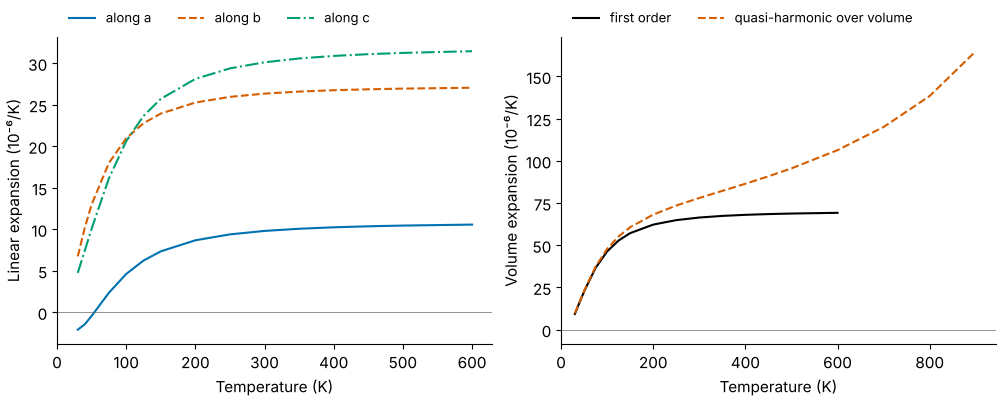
The coefficients of thermal expansion of S777, along the conventional cell's axes to first order (left) and of its volume (right). The first-order curves end before the strain from warming passes 1.7% in the mean or 3% in one direction. The quasi-harmonic curve ends where its least free energy leaves the volumes in the fit, or at 1,000 K.

### The quasi-harmonic approximation over volume

At each of these volumes the cell's shape and the atoms were relaxed in the static potential, and the phonons were calculated again. Energies are in meV per atom, the static one being measured from the static minimum.

| Change (%) | Volume (Å³/atom) | Static energy | Static pressure (GPa) | Lowest mode (THz) | Mean (THz) | Phonons' free energy at 0 K | 300 K | 600 K | 900 K | In the fit |
| --- | --- | --- | --- | --- | --- | --- | --- | --- | --- | --- |
| −3.5 | 21.104 | 2.56 | 1.109 | 0.17 | 4.721 | 29.29 | −33.12 | −177.23 | −361.16 | yes |
| −2.0 | 21.432 | 0.81 | 0.605 | 0.16 | 4.647 | 28.83 | −34.27 | −179.41 | −364.40 | yes |
| −1.0 | 21.651 | 0.20 | 0.293 | 0.17 | 4.598 | 28.52 | −35.06 | −180.94 | −366.67 | yes |
| 0.0 | 21.870 | 0.00 | 0.000 | 0.17 | 4.549 | 28.22 | −35.89 | −182.52 | −369.02 | yes |
| 1.0 | 22.088 | 0.19 | −0.272 | 0.17 | 4.501 | 27.92 | −36.73 | −184.14 | −371.43 | yes |
| 2.0 | 22.307 | 0.74 | −0.527 | 0.16 | 4.454 | 27.63 | −37.55 | −185.72 | −373.78 | yes |
| 3.5 | 22.635 | 2.18 | −0.877 | 0.16 | 4.386 | 27.21 | −38.80 | −188.12 | −377.36 | yes |
| 5.0 | 22.963 | 4.30 | −1.188 | 0.16 | 4.320 | 26.80 | −40.10 | −190.65 | −381.13 | yes |
| 7.0 | 23.400 | 8.05 | −1.548 | 0.16 | 4.237 | 26.29 | −41.89 | −194.11 | −386.30 | yes |
| 9.5 | 23.947 | 13.98 | −1.917 | 0.15 | 4.147 | 25.73 | −44.01 | −198.24 | −392.47 | yes |

The static energy is fitted by a third-order Birch–Murnaghan curve, which gives the calculated pressures within 0.02 GPa, and the phonons' free energy by a parabola, which misses it at 300 K by at most 0.060 meV per atom. Their sum F is least at the equilibrium volume. There B = V·∂²F/∂V², α = (∂s/∂V)/B with s the entropy, and Cp = Cv + T·V·B·α².

| T (K) | Volume (Å³/atom) | B (GPa) | α volume (10⁻⁶/K) | The same to first order | Cp (J/(K mol of atoms)) |
| --- | --- | --- | --- | --- | --- |
| 0 | 22.0381 | 27.5 | 0.0 | 0.0 | 0.000 |
| 50 | 22.0473 | 27.2 | 23.0 | 22.6 | 9.241 |
| 75 | 22.0644 | 26.9 | 37.4 | 36.6 | 13.745 |
| 100 | 22.0878 | 26.6 | 47.9 | 46.4 | 16.984 |
| 125 | 22.1162 | 26.3 | 55.3 | 52.9 | 19.199 |
| 150 | 22.1489 | 25.9 | 60.7 | 57.2 | 20.718 |
| 200 | 22.2207 | 25.2 | 68.2 | 62.2 | 22.562 |
| 250 | 22.2996 | 24.5 | 73.5 | 64.9 | 23.599 |
| 300 | 22.3842 | 23.7 | 78.0 | 66.4 | 24.265 |
| 350 | 22.4738 | 22.9 | 82.2 | 67.4 | 24.744 |
| 400 | 22.5690 | 22.1 | 86.5 | 68.0 | 25.127 |
| 450 | 22.6692 | 21.3 | 90.8 | 68.5 | 25.460 |
| 500 | 22.7751 | 20.5 | 95.6 | 68.8 | 25.771 |
| 600 | 23.0054 | 18.7 | 106.4 | 69.2 | 26.395 |
| 700 | 23.2670 | 16.9 | 120.1 | none | 27.109 |
| 800 | 23.5683 | 14.9 | 138.4 | none | 28.026 |
| 900 | 23.9265 | 12.8 | 165.0 | none | 29.331 |

By 1000 K the least free energy has left the volumes in the fit, and no value is given.

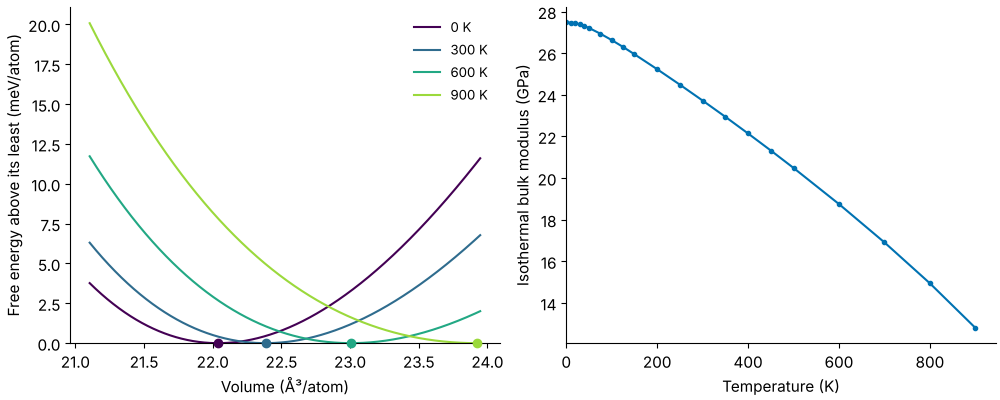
The fitted quasi-harmonic free energy of S777 against volume, each curve measured from its own lowest value, with a dot on each minimum that lies inside the range (left). The bulk modulus is the curvature at the minimum (right).

### Error bars

The first-order calculation was repeated with a supercell of 720 atoms, a mesh of 14×6×6 and strains of ±1.0%. Its lowest mode is 0.23 THz. At 300 K the two runs give the following.

| Run | α along a (10⁻⁶/K) | along b | along c | α volume | γ = αBV/Cv | Static B (GPa) | Cp (J/(K mol of atoms)) | Entropy (J/(K mol of atoms)) |
| --- | --- | --- | --- | --- | --- | --- | --- | --- |
| Main | 9.80 | 26.34 | 30.12 | 66.43 | 1.05 | 28.24 | 24.17 | 37.86 |
| Repeated | 10.84 | 28.48 | 28.08 | 67.34 | 1.06 | 28.29 | 24.18 | 37.86 |

The fit over volume was repeated without an outer volume.

| Fit | B (GPa) | α volume (10⁻⁶/K) |
| --- | --- | --- |
| All volumes | 23.72 | 78.03 |
| Without the smallest | 23.92 | 77.77 |
| Without the largest | 23.48 | 79.41 |

The potential was tested against r²SCAN+rVV10 (with parallel spins, and U = 4.20 eV on Cu, from the calculation of U) in a cell of 30 atoms of S777, at rest and with every atom moved at random by about 0.06 Å along each axis, one way and then the opposite way. The part of the forces that changes sign is harmonic, and the part that keeps its sign is anharmonic.

| Part | DFT's rms force (eV/Å) | The potential's over DFT's, by least squares | Rms miss |
| --- | --- | --- | --- |
| Harmonic | 0.3347 | 1.00 | 8% |
| Anharmonic | 0.0699 | 1.05 | 16% |

Scaling each set of constants to match DFT gives a further row. The expansion goes as the cubic constants over the square of the harmonic ones, γ as their plain ratio, B as the harmonic ones, and the entropy as −1.5R times their logarithm.

| Value | Source | Arithmetic | Change |
| --- | --- | --- | --- |
| Volume expansion, first order (10⁻⁶/K) | supercell, mesh and strain | 67.34 − 66.43 | 0.91 |
| Volume expansion, first order (10⁻⁶/K) | the two theories | 78.03 − 66.43 | 11.60 |
| Volume expansion, first order (10⁻⁶/K) | the potential against DFT | 66.43 × (1.00²/1.05 − 1) | −3.16 |
| Volume expansion, quasi-harmonic over volume (10⁻⁶/K) | the two theories | 66.43 − 78.03 | −11.60 |
| Volume expansion, quasi-harmonic over volume (10⁻⁶/K) | the fit's range | 79.41 − 78.03 | 1.38 |
| Volume expansion, quasi-harmonic over volume (10⁻⁶/K) | the potential against DFT | 78.03 × (1.00²/1.05 − 1) | −3.72 |
| Grüneisen parameter, αBV/Cv | supercell, mesh and strain | 1.06 − 1.05 | 0.01 |
| Grüneisen parameter, αBV/Cv | the two theories | 11.60 × 0.0157, which is BV/Cv in 10⁶ K | 0.18 |
| Grüneisen parameter, αBV/Cv | the potential against DFT | 1.05 × (1.00/1.05 − 1) | −0.05 |
| Cp (J/(K mol of atoms)) | supercell, mesh and strain | 24.18 − 24.17 | 0.01 |
| Cp (J/(K mol of atoms)) | the expansion's bar | 2 × 12.06/66.43 × 0.55, which is Cp − Cv | 0.20 |
| Vibrational entropy (J/(K mol of atoms)) | supercell, mesh and strain | 37.86 − 37.86 | 0.00 |
| Vibrational entropy (J/(K mol of atoms)) | the potential against DFT | 1.5R × ln 1.00 | 0.00 |
| Static bulk modulus (GPa) | supercell, mesh and strain | 28.29 − 28.24 | 0.05 |
| Static bulk modulus (GPa) | the potential against DFT | 28.24 × (1/1.00 − 1) | 0.00 |
| Bulk modulus, quasi-harmonic over volume (GPa) | the fit's range | 23.48 − 23.72 | −0.24 |
| Bulk modulus, quasi-harmonic over volume (GPa) | the potential against DFT | 23.72 × (1/1.00 − 1) | 0.00 |

A value's bar is the root of the sum of the squares of its changes, and at least one in the last place that is printed.

## The polymorph's values

| At 300 K | Value | Error bar | The bar covers |
| --- | --- | --- | --- |
| Volume expansion, first order (10⁻⁶/K) | 66.4 | ±12.1 | supercell, mesh and strain; the two theories; the potential against DFT |
| Volume expansion, quasi-harmonic over volume (10⁻⁶/K) | 78.0 | ±12.3 | the two theories; the fit's range; the potential against DFT |
| Grüneisen parameter, αBV/Cv | 1.05 | ±0.19 | supercell, mesh and strain; the two theories; the potential against DFT |
| Cp (J/(K mol of atoms)) | 24.17 | ±0.20 | supercell, mesh and strain; the expansion's bar |
| Vibrational entropy (J/(K mol of atoms)) | 37.86 | ±0.01 | supercell, mesh and strain; the potential against DFT |
| Static bulk modulus (GPa) | 28.2 | ±0.1 | supercell, mesh and strain; the potential against DFT |
| Bulk modulus, quasi-harmonic over volume (GPa) | 23.7 | ±0.2 | the fit's range; the potential against DFT |
| Cp (J/(g K)) | 0.510 | ±0.004 | supercell, mesh and strain; the expansion's bar |
| Debye temperature of the hot limit, from the mean square frequency (K) | 318 | not calculated | nothing |

The linear expansion of S777 at 300 K, to first order and in 10⁻⁶/K, is:

| Run | Along a | Along b | Along c | Least principal value | Middle | Greatest |
| --- | --- | --- | --- | --- | --- | --- |
| Main | 9.8 | 26.3 | 30.1 | 5.8 | 8.0 | 52.6 |
| Repeated with other settings | 10.8 | 28.5 | 28.1 | 4.9 | 12.2 | 50.2 |

As a test, six supercells were drawn from the harmonic phonons' own distribution of displacements, with zero-point motion. This is the rms force that the harmonic constants miss in them, as a share of the whole, at the first of 100, 300 and 600 K where it passes 40%. The test's supercell is smaller than the phonons', and has harmonic constants of its own. A large share need not shift an element's mean frequency much.

| T (K) | All atoms of S777 | Na | Cl | Cu | Te |
| --- | --- | --- | --- | --- | --- |
| 300 | 41% | 40% | 40% | 45% | 27% |

No bar covers anharmonicity beyond the quasi-harmonic level or the functional's error. The test against DFT enters only as overall ratios of the forces in a fixed cell, and strains nothing, so the potential's error can be far over these bars, most of all in the bulk modulus. The potential has no spins, so magnetic order, its heat capacity and its coupling to the lattice are left out. In S777 41% of the rms force at 300 K isn't harmonic, so its values at that temperature and above are rough. No separate long-range electric term is added to the phonons, so the splitting of longitudinal from transverse optical modes is missing at Γ and rough near it. Values above room temperature assume that the phase survives. The electrons' heat capacity is left out.
